# The statistical mechanics of LiScAlPbBr9

The nominal charges in LiScAlPbBr9 are Li +1, Sc +3, Al +3, Pb +2 and Br -1. This works out the orderings within each of its polymorphs, which polymorph is lowest at each temperature, and whether it would split into other compounds. These energies come from a learned interatomic potential, not from DFT, and are for static structures at zero pressure. Heights are in meV per atom above the lowest state that the search found. A structure is given by its space group, its conventional cell in Å and degrees, and one atom of each site, with its Wyckoff position and fractional coordinates. Wave vectors and meshes refer to the primitive cell that was calculated, which isn't always the one printed. An atom's neighbours are those within 1.2 times the distance of its nearest, with each distance scaled by the two atoms' covalent radii, and any within the sum of those radii.

## Exchanges

The energy in eV to exchange two atoms and relax, from the cheapest to the dearest exchange tried:
In S1, in a cell of 52 atoms: Li with Al, 1.81 to 2.34; Li with Sc, 0.98 to 2.81; Li with Pb, 0.42 to 0.83; Al with Sc, 1.15 to 1.18; Al with Pb, 1.29 to 2.17; Sc with Pb, 0.80 to 1.22.
In S5, in a cell of 52 atoms: Li with Al, 1.52 to 2.61; Li with Sc, 1.02 to 2.90; Li with Pb, 0.60 to 0.88; Al with Sc, 1.09 to 1.10; Al with Pb, 0.99 to 1.88; Sc with Pb, 0.90 to 1.19.
In S9, in a cell of 52 atoms: Li with Al, 1.41 to 2.35; Li with Sc, 1.15 to 2.85; Li with Pb, 0.50 to 0.71; Al with Sc, 1.17; Al with Pb, 1.17 to 1.54; Sc with Pb, 0.80 to 1.02.

## Framework F1

Framework F1 was taken from state S1. In its cell of 52 atoms, Li and Pb share sites, which gives 70 arrangements. With the shared sites taken as alike it has space group P1, and 2 symmetry operations map the cell on itself. Symmetry leaves 38 distinct ones, and all were relaxed. In 1 the atoms left the framework as they relaxed.

At 300 K, kT = 0.02585 eV. For F1, the 10 largest terms g exp(−ΔE/kT), with ΔE in eV for the cell of 52 atoms above its lowest ordering, and g the number of arrangements that an ordering stands for:
1 × exp(−0.0000/0.02585) = 1
2 × exp(−0.4239/0.02585) = 1.513e-07
2 × exp(−0.4587/0.02585) = 3.931e-08
2 × exp(−0.6831/0.02585) = 6.684e-12
2 × exp(−0.6903/0.02585) = 5.064e-12
2 × exp(−0.7356/0.02585) = 8.765e-13
2 × exp(−0.7366/0.02585) = 8.436e-13
2 × exp(−0.8194/0.02585) = 3.431e-14
2 × exp(−0.8303/0.02585) = 2.249e-14
1 × exp(−0.8378/0.02585) = 8.434e-15
The other 28 orderings add 8.66e-15.
Z = 1, so F = −kT ln Z = 0.0000 eV for the cell, or 0.00 meV/atom. The mean ΔE is 0.0000 eV, so S = ln Z + ⟨ΔE⟩/kT = 0.000 + 0.000 = 0.000 k for the cell, against ln 70 = 4.248 k for a random arrangement.

At 900 K, kT = 0.07756 eV. For F1, the 10 largest terms g exp(−ΔE/kT), with ΔE in eV for the cell of 52 atoms above its lowest ordering, and g the number of arrangements that an ordering stands for:
1 × exp(−0.0000/0.07756) = 1
2 × exp(−0.4239/0.07756) = 0.008458
2 × exp(−0.4587/0.07756) = 0.005397
2 × exp(−0.6831/0.07756) = 0.000299
2 × exp(−0.6903/0.07756) = 0.0002726
2 × exp(−0.7356/0.07756) = 0.0001519
2 × exp(−0.7366/0.07756) = 0.00015
2 × exp(−0.8194/0.07756) = 5.158e-05
2 × exp(−0.8303/0.07756) = 4.481e-05
2 × exp(−0.8558/0.07756) = 3.228e-05
The other 28 orderings add 4.014e-05.
Z = 1.015, so F = −kT ln Z = -0.0011 eV for the cell, or -0.02 meV/atom. The mean ΔE is 0.0067 eV, so S = ln Z + ⟨ΔE⟩/kT = 0.015 + 0.087 = 0.101 k for the cell, against ln 70 = 4.248 k for a random arrangement.

For F1 against temperature: the mean energy and the free energy of the arrangements (meV/atom above the lowest state, without vibrations), their entropy and heat capacity (k per atom), the lowest ordering's share, and the Warren–Cowley parameters of nearest shared sites (Li-Pb), which are negative where unlike neighbours are commoner than by chance. Where the atoms' sizes differ much, that shell can miss the longer bonds, and since the parameters are normalised by the overall composition they can then pass their usual bounds. An ordering's symmetry copies count as arrangements here. A random arrangement's entropy is 0.082 k per atom.
100 K: E 0.0, F 0.0, S 0.000, C 0.000, lowest 100%, α -1.00
200 K: E 0.0, F 0.0, S 0.000, C 0.000, lowest 100%, α -1.00
300 K: E 0.0, F 0.0, S 0.000, C 0.000, lowest 100%, α -1.00
450 K: E 0.0, F 0.0, S 0.000, C 0.000, lowest 100%, α -1.00
600 K: E 0.0, F 0.0, S 0.000, C 0.001, lowest 100%, α -1.00
750 K: E 0.0, F 0.0, S 0.001, C 0.004, lowest 100%, α -1.00
900 K: E +0.1, F 0.0, S 0.002, C 0.010, lowest 99%, α -0.99
1050 K: E +0.3, F -0.1, S 0.004, C 0.018, lowest 97%, α -0.98
1200 K: E +0.6, F -0.1, S 0.007, C 0.028, lowest 94%, α -0.96
1500 K: E +1.6, F -0.4, S 0.015, C 0.047, lowest 85%, α -0.91
1800 K: E +3.0, F -0.9, S 0.025, C 0.060, lowest 73%, α -0.83

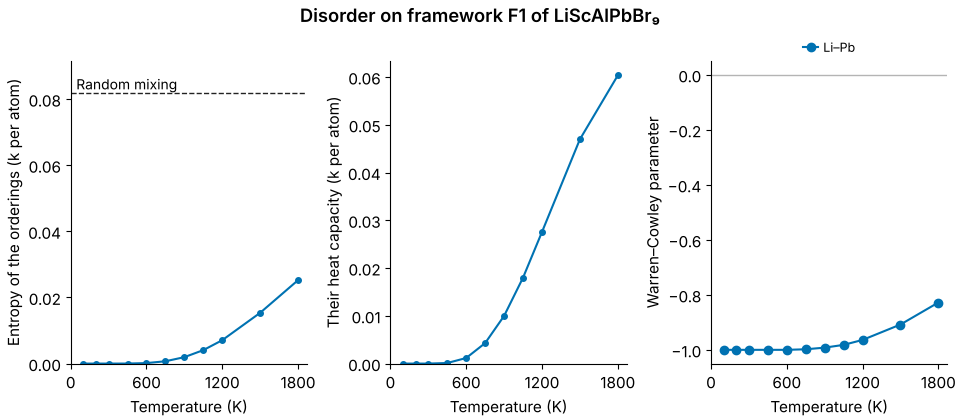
The orderings of framework F1 in equilibrium, without vibrations. Their entropy is 0.000 k per atom at 300 K and 0.002 at 900 K, against 0.082 for random mixing. A negative Warren–Cowley parameter means that unlike neighbours are commoner than by chance.

The lowest ordering of F1:
P1; a 6.795, b 7.370, c 16.200, α 83.8, β 80.5, γ 87.6
Li 0.512 0.907 0.536
Li 0.781 0.997 0.998
Sc 0.330 0.167 0.889
Sc 0.236 0.837 0.104
Al 0.624 0.236 0.382
Al 0.960 0.781 0.610
Pb 0.704 0.680 0.227
Pb 0.862 0.317 0.766
Br 0.480 0.319 0.264
Br 0.273 0.149 0.737
Br 0.293 0.853 0.255
Br 0.670 0.980 0.851
Br 0.414 0.159 0.046
Br 0.387 0.241 0.501
Br 0.741 0.934 0.387
Br 0.976 0.328 0.930
Br 0.880 0.428 0.380
Br 0.494 0.480 0.854
Br 0.071 0.524 0.135
Br 0.689 0.605 0.604
Br 0.589 0.677 0.061
Br 0.838 0.078 0.603
Br 0.210 0.745 0.498
Br 0.152 0.847 0.945
Br 0.896 0.025 0.141
Br 0.080 0.688 0.732
Li has 5 or 6 Br at 2.60–2.99 Å; Sc has 6 Br at 2.56–2.72 Å; Al has 4 Br at 2.29–2.33 Å; Pb has 6 or 7 Br at 2.89–3.40 Å.
Volume 30.59 Å³/atom. Energy 0.0 meV/atom.

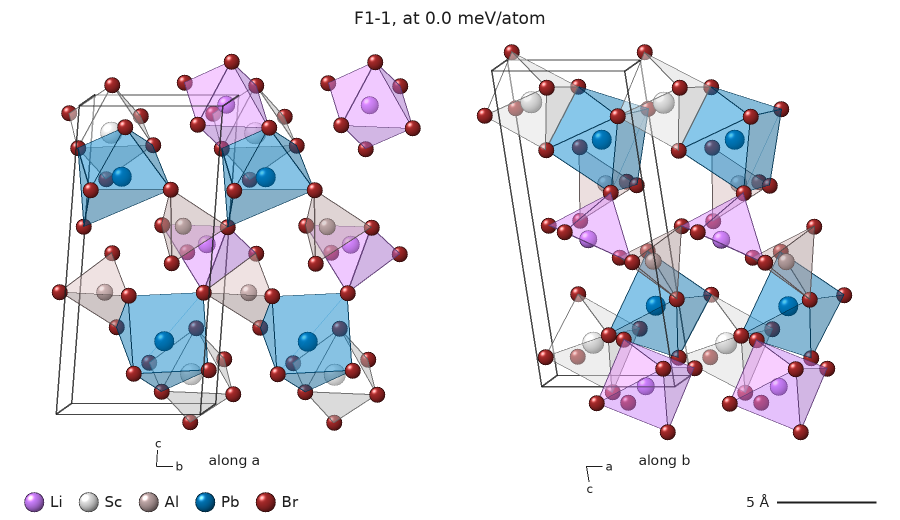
F1-1, at 0.0 meV/atom, seen along a (left) and along b (right), with its conventional cell outlined. Polyhedra are drawn round Li, Sc, Al and Pb.

The special quasirandom structure of F1, relaxed:
P1; a 9.991, b 10.156, c 16.270, α 76.0, β 89.9, γ 86.7
Li 0.834 0.303 0.465
Li 0.250 0.391 0.196
Li 0.383 0.589 0.009
Li 0.708 0.875 0.217
Sc 0.079 0.717 0.116
Sc 0.693 0.464 0.902
Sc 0.539 0.230 0.130
Sc 0.204 0.959 0.893
Al 0.216 0.598 0.608
Al 0.096 0.156 0.387
Al 0.710 0.085 0.624
Al 0.624 0.636 0.398
Pb 0.896 0.104 0.030
Pb 0.019 0.328 0.768
Pb 0.291 0.851 0.340
Pb 0.513 0.810 0.770
Br 0.085 0.623 0.722
Br 0.045 0.779 0.263
Br 0.728 0.428 0.753
Br 0.780 0.129 0.193
Br 0.124 0.704 0.955
Br 0.100 0.712 0.486
Br 0.918 0.178 0.621
Br 0.310 0.327 0.059
Br 0.235 0.368 0.617
Br 0.002 0.480 0.155
Br 0.762 0.710 0.868
Br 0.072 0.378 0.395
Br 0.953 0.392 0.935
Br 0.409 0.559 0.404
Br 0.760 0.530 0.510
Br 0.641 0.476 0.064
Br 0.439 0.533 0.862
Br 0.711 0.608 0.273
Br 0.594 0.103 0.744
Br 0.477 0.286 0.268
Br 0.230 0.938 0.740
Br 0.328 0.638 0.157
Br 0.619 0.200 0.968
Br 0.594 0.206 0.505
Br 0.421 0.687 0.610
Br 0.826 0.822 0.076
Br 0.739 0.859 0.625
Br 0.471 0.975 0.167
Br 0.269 0.207 0.861
Br 0.601 0.867 0.390
Br 0.449 0.861 0.938
Br 0.896 0.062 0.421
Br 0.273 0.037 0.468
Br 0.172 0.972 0.057
Br 0.945 0.039 0.861
Br 0.146 0.134 0.251
Li has 5 or 6 Br at 2.54–3.00 Å; Sc has 6 Br at 2.51–2.84 Å; Al has 4 Br at 2.27–2.33 Å; Pb has 6 or 7 Br at 2.91–3.35 Å.
Volume 30.75 Å³/atom. Energy +16.4 meV/atom.

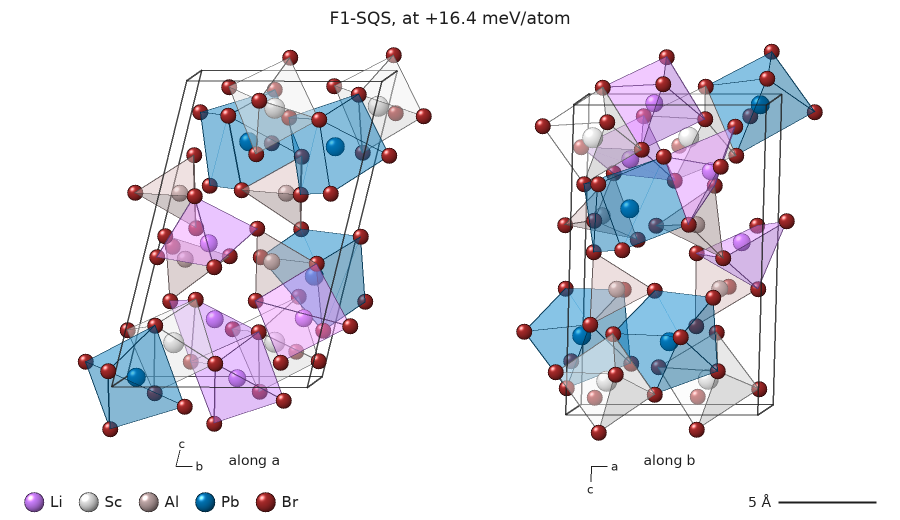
F1-SQS, at +16.4 meV/atom, seen along a (left) and along b (right), with its conventional cell outlined. Polyhedra are drawn round Li, Sc, Al and Pb.

## Framework F2

Framework F2 was taken from state S5. In its cell of 52 atoms, Li and Pb share sites, which gives 70 arrangements. With the shared sites taken as alike it has space group P1, and 2 symmetry operations map the cell on itself. Symmetry leaves 38 distinct ones, and all were relaxed. In 9 the atoms left the framework as they relaxed.

At 300 K, kT = 0.02585 eV. For F2, the 10 largest terms g exp(−ΔE/kT), with ΔE in eV for the cell of 52 atoms above its lowest ordering, and g the number of arrangements that an ordering stands for:
1 × exp(−0.0000/0.02585) = 1
1 × exp(−0.1921/0.02585) = 0.0005918
2 × exp(−0.5996/0.02585) = 1.694e-10
2 × exp(−0.6097/0.02585) = 1.144e-10
2 × exp(−0.6513/0.02585) = 2.289e-11
2 × exp(−0.6807/0.02585) = 7.332e-12
2 × exp(−0.7045/0.02585) = 2.918e-12
2 × exp(−0.7234/0.02585) = 1.406e-12
2 × exp(−0.7456/0.02585) = 5.957e-13
2 × exp(−0.8029/0.02585) = 6.505e-14
The other 28 orderings add 2.554e-14.
Z = 1.001, so F = −kT ln Z = 0.0000 eV for the cell, or 0.00 meV/atom. The mean ΔE is 0.0001 eV, so S = ln Z + ⟨ΔE⟩/kT = 0.001 + 0.004 = 0.005 k for the cell, against ln 70 = 4.248 k for a random arrangement.

At 900 K, kT = 0.07756 eV. For F2, the 10 largest terms g exp(−ΔE/kT), with ΔE in eV for the cell of 52 atoms above its lowest ordering, and g the number of arrangements that an ordering stands for:
1 × exp(−0.0000/0.07756) = 1
1 × exp(−0.1921/0.07756) = 0.08396
2 × exp(−0.5996/0.07756) = 0.0008783
2 × exp(−0.6097/0.07756) = 0.0007707
2 × exp(−0.6513/0.07756) = 0.0004507
2 × exp(−0.6807/0.07756) = 0.0003084
2 × exp(−0.7045/0.07756) = 0.0002268
2 × exp(−0.7234/0.07756) = 0.0001778
2 × exp(−0.7456/0.07756) = 0.0001336
2 × exp(−0.8029/0.07756) = 6.384e-05
The other 28 orderings add 0.0001155.
Z = 1.087, so F = −kT ln Z = -0.0065 eV for the cell, or -0.12 meV/atom. The mean ΔE is 0.0167 eV, so S = ln Z + ⟨ΔE⟩/kT = 0.083 + 0.216 = 0.299 k for the cell, against ln 70 = 4.248 k for a random arrangement.

For F2 against temperature: the mean energy and the free energy of the arrangements (meV/atom above the lowest state, without vibrations), their entropy and heat capacity (k per atom), the lowest ordering's share, and the Warren–Cowley parameters of nearest shared sites (Li-Pb), which are negative where unlike neighbours are commoner than by chance. Where the atoms' sizes differ much, that shell can miss the longer bonds, and since the parameters are normalised by the overall composition they can then pass their usual bounds. An ordering's symmetry copies count as arrangements here. A random arrangement's entropy is 0.082 k per atom.
100 K: E +2.9, F +2.9, S 0.000, C 0.000, lowest 100%, α -1.00
200 K: E +2.9, F +2.9, S 0.000, C 0.000, lowest 100%, α -1.00
300 K: E +2.9, F +2.9, S 0.000, C 0.001, lowest 100%, α -1.00
450 K: E +2.9, F +2.9, S 0.001, C 0.003, lowest 99%, α -0.99
600 K: E +3.0, F +2.9, S 0.002, C 0.006, lowest 98%, α -0.98; 2.4% has left the framework
750 K: E +3.1, F +2.9, S 0.004, C 0.009, lowest 95%, α -0.95; 4.9% has left the framework
900 K: E +3.2, F +2.8, S 0.006, C 0.012, lowest 92%, α -0.92; 7.8% has left the framework
1050 K: E +3.4, F +2.7, S 0.008, C 0.017, lowest 88%, α -0.89; 11% has left the framework
1200 K: E +3.7, F +2.6, S 0.011, C 0.025, lowest 85%, α -0.85; 14% has left the framework
1500 K: E +4.5, F +2.2, S 0.018, C 0.042, lowest 75%, α -0.77; 19% has left the framework
1800 K: E +5.8, F +1.6, S 0.027, C 0.057, lowest 65%, α -0.69; 22% has left the framework

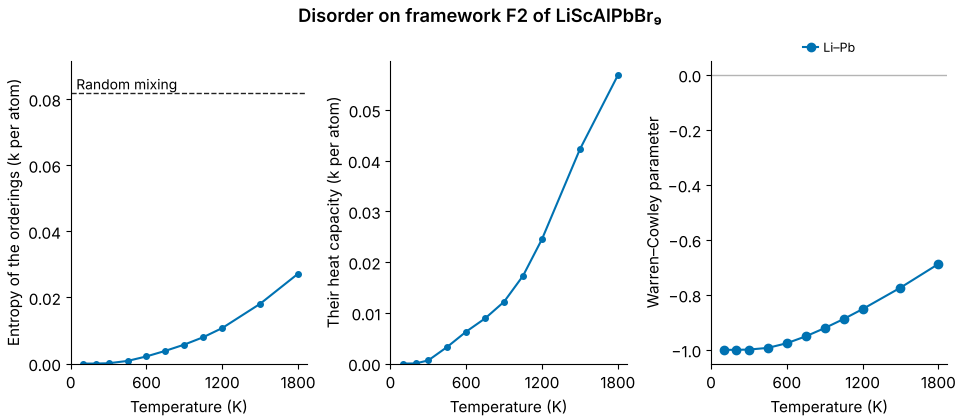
The orderings of framework F2 in equilibrium, without vibrations. Their entropy is 0.000 k per atom at 300 K and 0.006 at 900 K, against 0.082 for random mixing. A negative Warren–Cowley parameter means that unlike neighbours are commoner than by chance; up to 22% of the weight is on orderings that left the framework.

The lowest ordering of F2:
P1; a 6.811, b 7.246, c 16.579, α 83.3, β 78.3, γ 86.8
Li 0.344 0.675 0.492
Li 0.600 0.070 0.995
Sc 0.154 0.232 0.889
Sc 0.042 0.903 0.102
Al 0.406 0.297 0.390
Al 0.778 0.864 0.604
Pb 0.499 0.753 0.224
Pb 0.700 0.378 0.765
Br 0.267 0.385 0.275
Br 0.109 0.205 0.741
Br 0.087 0.929 0.251
Br 0.501 0.039 0.853
Br 0.225 0.227 0.044
Br 0.182 0.344 0.509
Br 0.533 0.996 0.388
Br 0.796 0.398 0.928
Br 0.657 0.503 0.386
Br 0.319 0.548 0.852
Br 0.877 0.585 0.140
Br 0.658 0.164 0.607
Br 0.400 0.736 0.063
Br 0.507 0.673 0.617
Br 0.999 0.844 0.480
Br 0.973 0.907 0.948
Br 0.696 0.096 0.138
Br 0.930 0.751 0.712
Li has 5 or 6 Br at 2.54–2.91 Å; Sc has 6 Br at 2.56–2.71 Å; Al has 4 Br at 2.29–2.33 Å; Pb has 7 Br at 2.90–3.49 Å.
Volume 30.58 Å³/atom. Energy +2.9 meV/atom.

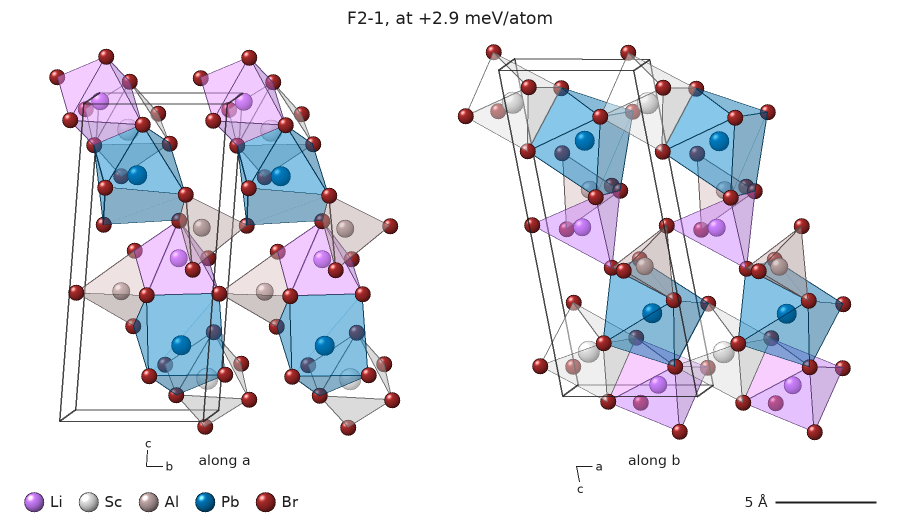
F2-1, at +2.9 meV/atom, seen along a (left) and along b (right), with its conventional cell outlined. Polyhedra are drawn round Li, Sc, Al and Pb.

The special quasirandom structure of F2, relaxed:
P1; a 9.900, b 10.116, c 17.050, α 107.2, β 95.1, γ 93.1
Li 0.129 0.430 0.195
Li 0.709 0.851 0.478
Li 0.224 0.216 0.011
Li 0.633 0.936 0.204
Sc 0.035 0.827 0.890
Sc 0.417 0.571 0.117
Sc 0.523 0.315 0.893
Sc 0.941 0.084 0.115
Al 0.000 0.612 0.400
Al 0.990 0.160 0.599
Al 0.484 0.098 0.387
Al 0.517 0.671 0.592
Pb 0.252 0.354 0.505
Pb 0.753 0.694 0.023
Pb 0.813 0.458 0.765
Pb 0.312 0.962 0.764
Br 0.070 0.689 0.296
Br 0.027 0.850 0.743
Br 0.389 0.508 0.246
Br 0.767 0.745 0.854
Br 0.038 0.822 0.046
Br 0.104 0.725 0.528
Br 0.248 0.096 0.369
Br 0.791 0.391 0.921
Br 0.051 0.379 0.371
Br 0.092 0.570 0.845
Br 0.871 0.329 0.156
Br 0.726 0.603 0.621
Br 0.167 0.475 0.055
Br 0.991 0.391 0.599
Br 0.894 0.027 0.470
Br 0.967 0.087 0.954
Br 0.681 0.654 0.174
Br 0.871 0.141 0.704
Br 0.580 0.188 0.296
Br 0.522 0.356 0.749
Br 0.906 0.004 0.240
Br 0.257 0.238 0.854
Br 0.499 0.306 0.045
Br 0.542 0.232 0.523
Br 0.767 0.609 0.397
Br 0.296 0.914 0.920
Br 0.534 0.872 0.366
Br 0.591 0.065 0.844
Br 0.377 0.827 0.151
Br 0.217 0.121 0.612
Br 0.679 0.977 0.059
Br 0.543 0.901 0.598
Br 0.431 0.549 0.457
Br 0.463 0.582 0.957
Br 0.197 0.168 0.150
Br 0.365 0.629 0.678
Li has 4 or 5 Br at 2.52–2.82 Å; Sc has 6 Br at 2.51–2.82 Å; Al has 4 Br at 2.27–2.36 Å; Pb has 5 to 7 Br at 2.86–3.46 Å (uncounted ones from 3.53).
Volume 31.13 Å³/atom. Energy +25.7 meV/atom.

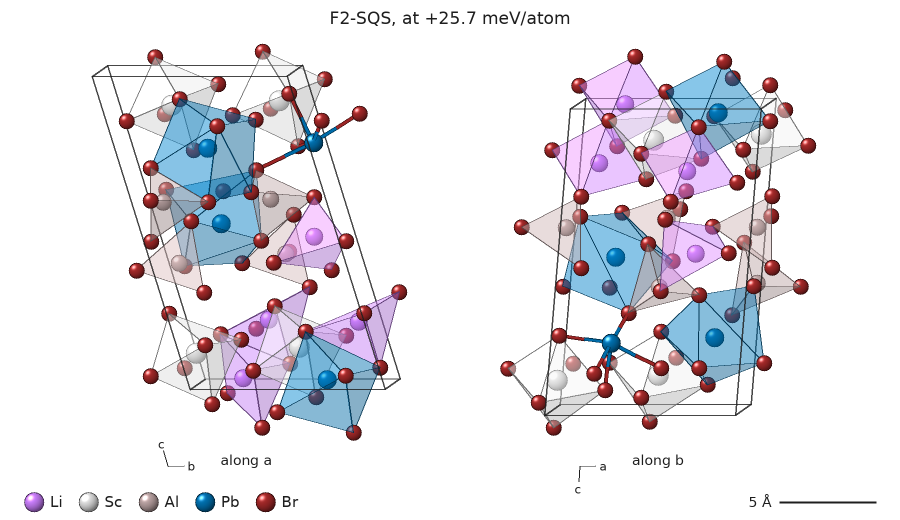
F2-SQS, at +25.7 meV/atom, seen along a (left) and along b (right), with its conventional cell outlined. Polyhedra are drawn round Li, Sc, Al and Pb where four to nine neighbours enclose it.

## Framework F3

Framework F3 was taken from state S9. In its cell of 52 atoms, Li and Pb share sites, which gives 70 arrangements. With the shared sites taken as alike it has space group P-1, and 4 symmetry operations map the cell on itself. Symmetry leaves 24 distinct ones, and all were relaxed. In 3 the atoms left the framework as they relaxed.

At 300 K, kT = 0.02585 eV. For F3, the 10 largest terms g exp(−ΔE/kT), with ΔE in eV for the cell of 52 atoms above its lowest ordering, and g the number of arrangements that an ordering stands for:
1 × exp(−0.0000/0.02585) = 1
4 × exp(−0.5643/0.02585) = 1.328e-09
4 × exp(−0.5911/0.02585) = 4.702e-10
4 × exp(−0.6747/0.02585) = 1.852e-11
4 × exp(−0.7134/0.02585) = 4.146e-12
2 × exp(−0.8697/0.02585) = 4.906e-15
4 × exp(−0.8947/0.02585) = 3.736e-15
4 × exp(−0.9138/0.02585) = 1.779e-15
2 × exp(−0.9333/0.02585) = 4.183e-16
2 × exp(−0.9533/0.02585) = 1.932e-16
The other 14 orderings add 0.
Z = 1, so F = −kT ln Z = 0.0000 eV for the cell, or 0.00 meV/atom. The mean ΔE is 0.0000 eV, so S = ln Z + ⟨ΔE⟩/kT = 0.000 + 0.000 = 0.000 k for the cell, against ln 70 = 4.248 k for a random arrangement.

At 900 K, kT = 0.07756 eV. For F3, the 10 largest terms g exp(−ΔE/kT), with ΔE in eV for the cell of 52 atoms above its lowest ordering, and g the number of arrangements that an ordering stands for:
1 × exp(−0.0000/0.07756) = 1
4 × exp(−0.5643/0.07756) = 0.002769
4 × exp(−0.5911/0.07756) = 0.001959
4 × exp(−0.6747/0.07756) = 0.0006667
4 × exp(−0.7134/0.07756) = 0.0004048
4 × exp(−0.8947/0.07756) = 3.91e-05
4 × exp(−0.9138/0.07756) = 3.053e-05
2 × exp(−0.8697/0.07756) = 2.697e-05
2 × exp(−0.9333/0.07756) = 1.187e-05
2 × exp(−0.9533/0.07756) = 9.177e-06
The other 14 orderings add 2.191e-05.
Z = 1.006, so F = −kT ln Z = -0.0005 eV for the cell, or -0.01 meV/atom. The mean ΔE is 0.0036 eV, so S = ln Z + ⟨ΔE⟩/kT = 0.006 + 0.046 = 0.052 k for the cell, against ln 70 = 4.248 k for a random arrangement.

For F3 against temperature: the mean energy and the free energy of the arrangements (meV/atom above the lowest state, without vibrations), their entropy and heat capacity (k per atom), the lowest ordering's share, and the Warren–Cowley parameters of nearest shared sites (Li-Pb), which are negative where unlike neighbours are commoner than by chance. Where the atoms' sizes differ much, that shell can miss the longer bonds, and since the parameters are normalised by the overall composition they can then pass their usual bounds. An ordering's symmetry copies count as arrangements here. A random arrangement's entropy is 0.082 k per atom.
100 K: E +4.3, F +4.3, S 0.000, C 0.000, lowest 100%, α -1.00
200 K: E +4.3, F +4.3, S 0.000, C 0.000, lowest 100%, α -1.00
300 K: E +4.3, F +4.3, S 0.000, C 0.000, lowest 100%, α -1.00
450 K: E +4.3, F +4.3, S 0.000, C 0.000, lowest 100%, α -1.00
600 K: E +4.3, F +4.3, S 0.000, C 0.000, lowest 100%, α -1.00
750 K: E +4.3, F +4.3, S 0.000, C 0.002, lowest 100%, α -1.00
900 K: E +4.4, F +4.3, S 0.001, C 0.007, lowest 99%, α -0.99
1050 K: E +4.5, F +4.3, S 0.003, C 0.016, lowest 98%, α -0.98
1200 K: E +4.8, F +4.2, S 0.006, C 0.029, lowest 96%, α -0.96
1500 K: E +5.9, F +4.0, S 0.015, C 0.057, lowest 87%, α -0.89
1800 K: E +7.7, F +3.4, S 0.027, C 0.075, lowest 74%, α -0.79; 2.1% has left the framework

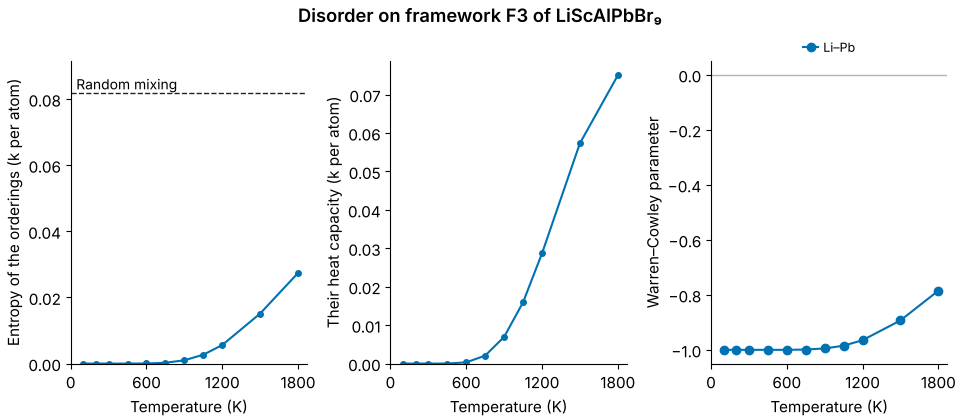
The orderings of framework F3 in equilibrium, without vibrations. Their entropy is 0.000 k per atom at 300 K and 0.001 at 900 K, against 0.082 for random mixing. A negative Warren–Cowley parameter means that unlike neighbours are commoner than by chance.

The lowest ordering of F3:
P-1; a 6.641, b 6.980, c 17.718, α 99.1, β 96.3, γ 99.6
Li 1e 0.500 0.500 0.000
Li 1b 0.000 0.000 0.500
Sc 2i 0.135 0.558 0.610
Al 2i 0.203 0.768 0.096
Pb 2i 0.728 0.873 0.272
Br 2i 0.282 0.786 0.975
Br 2i 0.472 0.482 0.670
Br 2i 0.338 0.902 0.582
Br 2i 0.918 0.216 0.631
Br 2i 0.310 0.489 0.124
Br 2i 0.376 0.032 0.188
Br 2i 0.802 0.637 0.527
Br 2i 0.855 0.764 0.101
Br 2i 0.040 0.733 0.736
Li has 6 Br at 2.66–2.95 Å; Sc has 6 Br at 2.55–2.70 Å; Al has 4 Br at 2.28–2.32 Å; Pb has 6 Br at 2.91–3.25 Å.
Volume 30.45 Å³/atom. Energy +4.3 meV/atom.

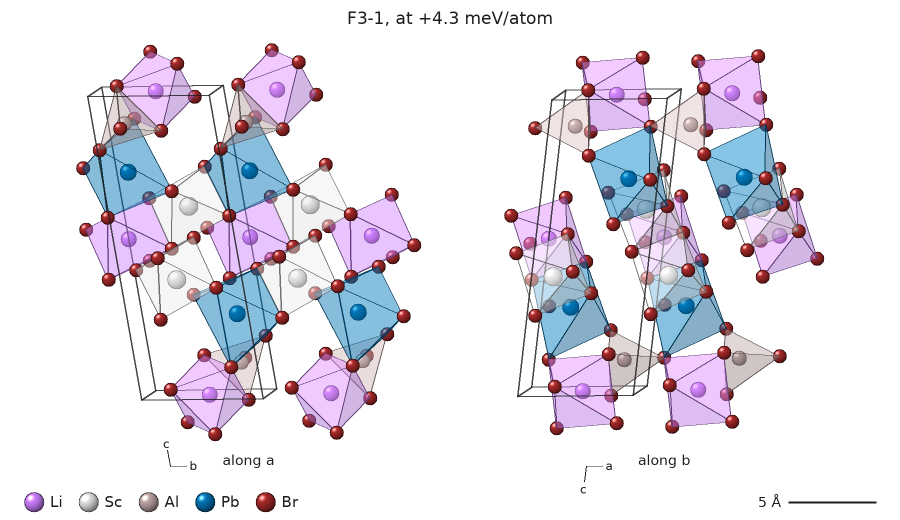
F3-1, at +4.3 meV/atom, seen along a (left) and along b (right), with its conventional cell outlined. Polyhedra are drawn round Li, Sc, Al and Pb.

The special quasirandom structure of F3, relaxed:
P1; a 8.663, b 10.539, c 17.696, α 89.5, β 81.6, γ 88.0
Li 0.457 0.090 0.059
Li 0.006 0.991 0.483
Li 0.163 0.919 0.298
Li 0.671 0.408 0.288
Sc 0.659 0.790 0.606
Sc 0.331 0.195 0.373
Sc 0.158 0.269 0.601
Sc 0.849 0.712 0.378
Al 0.538 0.732 0.103
Al 0.484 0.292 0.917
Al 0.010 0.223 0.114
Al 0.015 0.785 0.887
Pb 0.816 0.075 0.722
Pb 0.865 0.495 0.007
Pb 0.489 0.499 0.483
Pb 0.307 0.571 0.724
Br 0.563 0.666 0.977
Br 0.527 0.988 0.673
Br 0.442 0.994 0.308
Br 0.368 0.729 0.585
Br 0.436 0.343 0.634
Br 0.643 0.930 0.102
Br 0.786 0.210 0.199
Br 0.288 0.074 0.516
Br 0.194 0.072 0.140
Br 0.630 0.640 0.724
Br 0.380 0.356 0.265
Br 0.822 0.937 0.881
Br 0.711 0.910 0.471
Br 0.415 0.084 0.917
Br 0.531 0.326 0.041
Br 0.557 0.661 0.353
Br 0.610 0.261 0.412
Br 0.250 0.830 0.819
Br 0.956 0.197 0.991
Br 0.034 0.479 0.656
Br 0.933 0.496 0.321
Br 0.879 0.200 0.575
Br 0.938 0.852 0.637
Br 0.101 0.427 0.111
Br 0.298 0.720 0.171
Br 0.791 0.591 0.521
Br 0.712 0.591 0.155
Br 0.136 0.148 0.729
Br 0.897 0.852 0.261
Br 0.286 0.426 0.888
Br 0.184 0.391 0.465
Br 0.941 0.597 0.839
Br 0.034 0.740 0.014
Br 0.047 0.132 0.361
Br 0.115 0.774 0.420
Br 0.708 0.326 0.833
Li has 4 or 6 Br at 2.49–3.07 Å (uncounted ones from 3.16); Sc has 6 Br at 2.51–2.82 Å; Al has 4 Br at 2.26–2.36 Å; Pb has 6 or 7 Br at 2.85–3.43 Å (uncounted ones from 3.51).
Volume 30.71 Å³/atom. Energy +21.5 meV/atom.

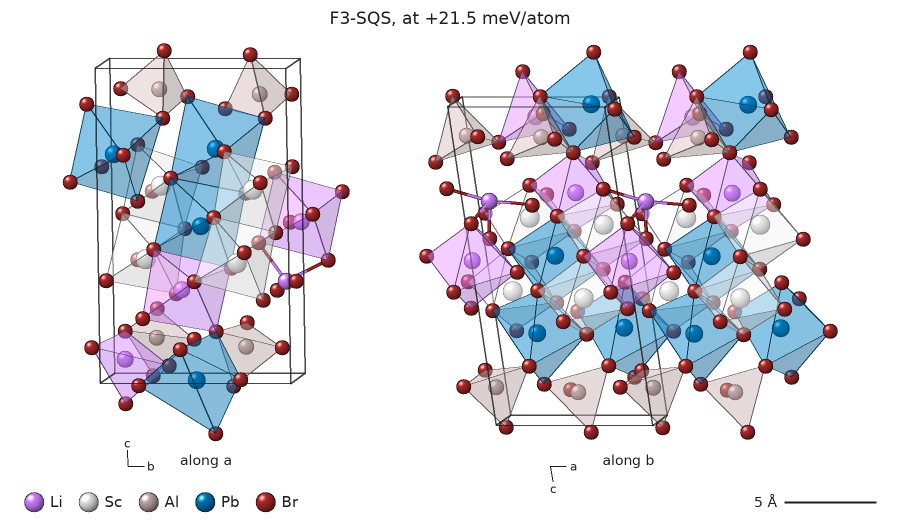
F3-SQS, at +21.5 meV/atom, seen along a (left) and along b (right), with its conventional cell outlined. Polyhedra are drawn round Li, Sc, Al and Pb where four to nine neighbours enclose it.

## Competing phases

182 phases of these elements were relaxed in the same potential. They are known or predicted structures, some with an element swapped. The lowest mixture of them with the composition LiScAlPbBr9, by shares of the atoms, with formation energies in eV per atom:
0.2308 of PbBr2 (Pnma), -0.9184
0.3077 of ScBr3 (R-3), -1.9668
0.4615 of LiAlBr4 (P21/c), -1.5062
The mixture's formation energy is -1.5123 and that of the lowest state of LiScAlPbBr9 is -1.4974 eV per atom, so the crystal lies 14.9 meV/atom above the mixture at 0 K, without zero-point energy. At 0 K in this potential, LiScAlPbBr9 is unstable against decomposition into PbBr2, ScBr3 and LiAlBr4. A competing phase that the list lacks would raise that height.

Other phases, with the space group that each started in, its formation energy in eV per atom and its height in meV per atom above that mixture's plane, which isn't unique, as the mixture has fewer phases than elements:
Pb (Fm-3m) 0.000, 0
Al2PbBr8 (Pc) -1.222, 0
ScBr3 (C2/m) -1.965, +2
LiAlBr4 (I-4) -1.503, +4
Pb (P63/mmc) 0.005, +5
PbBr2 (C2/c) -0.914, +5
PbBr2 (P63/m) -0.913, +5
Pb (P63/mmc) 0.009, +9
LiAlBr4 (Pnma) -1.491, +15
Al2PbBr8 (C2/m) -1.202, +21
LiScBr4 (P2/m) -1.896, +31
AlBr3 (C2/m) -1.303, +33
PbBr2 (R-3m) -0.881, +38
AlBr3 (P21/c) -1.290, +46
Li3ScBr6 (P-31c) -1.847, +48
LiBr (Fm-3m) -1.793, +54
LiBr (P63mc) -1.790, +57
LiPbBr3 (P21/m) -1.226, +64
LiBr (P63/mmc) -1.781, +66
Li2Pb3Br8 (C2/m) -1.133, +71
LiPbBr3 (Pnma) -1.194, +96
LiAlBr3 (P21/m) -1.409, +123
LiPb8 (I4/mmm) -0.049, +208
LiSc3Br8 (C2/m) -1.830, +215
LiPb7 (Fm-3m) -0.064, +225
ScBr4 (C2/m) -1.540, +310
LiPb5 (C2/m) -0.069, +317
AlBr4 (P-1) -1.007, +337
Li3Pb13 (Amm2) -0.089, +346
PbBr3 (C2/m) -0.636, +397
LiPb3 (Pm-3m) -0.145, +434
LiPb3 (I4/mmm) -0.136, +443
ScBr2 (R3m) -1.719, +444
Li2Pb5 (P4/mbm) -0.137, +524
Li3Pb7 (C2/m) -0.168, +526
LiPb2 (Fd-3m) -0.198, +574
PbBr4 (P-1) -0.467, +635
Sc7Br12 (R-3) -1.609, +637
Sc5Br8 (C2/m) -1.629, +656
Li3Pb5 (P4/mmm) -0.197, +672
Li2Pb3 (I4/mmm) -0.227, +699
Sc2Br3 (C2/m) -1.612, +708
Sc2Br3 (C2/m) -1.612, +708
Li3Pb4 (R-3) -0.250, +743
LiBr3 (R-3m) -0.827, +785
Li5Pb6 (C2/m) -0.267, +786
Sc7Br10 (C2/m) -1.560, +788
Li4Pb5 (Immm) -0.221, +809
LiPb (Pm-3m) -0.322, +836
LiPb (P4/mmm) -0.322, +836
LiPb (I41/amd) -0.288, +870
Li2ScPb4 (I4/mmm) -0.291, +904
ScPb2 (I41/amd) -0.302, +942
ScPb2 (Cmcm) -0.302, +943
Li4Pb3 (I4/mmm) -0.324, +999
Li5Pb4 (P-1) -0.285, +1002
Li3Pb2 (I4/mmm) -0.316, +1074
LiBr7 (P-1) -0.407, +1088
Li5Pb3 (I4/mmm) -0.348, +1099
Li2Pb (Cmcm) -0.373, +1171
Li11Pb6 (Cmcm) -0.308, +1190
Al (Fm-3m) 0.000, +1211
Al (P63/mmc) 0.014, +1225
Li2Pb (R-3m) -0.306, +1238
Li9Pb4 (Cmcm) -0.358, +1245
Li9Pb4 (P63/mmc) -0.358, +1245
Al (P63/mmc) 0.035, +1246
Li7Pb3 (P21/m) -0.374, +1247
ScBr (R-3m) -1.286, +1270
Li5Pb2 (R-3m) -0.378, +1276
Li13Pb5 (P-3m1) -0.387, +1285
Li8Pb3 (R-3m) -0.391, +1293
LiAl7 (Fm-3m) -0.040, +1309
LiAl8 (I4/mmm) -0.024, +1310
Al (Im-3m) 0.105, +1316
LiAl5 (Cmmm) -0.048, +1347
ScAl7 (Fm-3m) -0.178, +1348
ScPb (I41/amd) -0.518, +1349
Li3Pb (Fm-3m) -0.388, +1349
Li3Al13 (Amm2) -0.048, +1370
Br2 (Cmce) 0.000, +1378
ScAl3 (Pm-3m) -0.457, +1384
LiSc3Al12 (P4/mmm) -0.364, +1389
LiAl3 (Pm-3m) -0.097, +1390
LiSc2Al9 (P4/mmm) -0.333, +1390
LiAl4 (C2/m) -0.040, +1392
Li2ScAl9 (P4/mmm) -0.211, +1395
LiAl3 (I4/mmm) -0.083, +1404
LiScAl6 (P4/mmm) -0.257, +1407
Li2Al7 (P-31m) -0.048, +1409
ScAl3 (R-3m) -0.431, +1410
Li13Pb4 (Pbam) -0.358, +1413
Li7Pb2 (P-3m1) -0.377, +1424
ScPb (Cmcm) -0.439, +1428
ScAl3 (P63/mmc) -0.409, +1433
Br2 (Fddd) 0.056, +1433
Li7Pb2 (Cmmm) -0.363, +1438
Li15Pb4 (I-43d) -0.366, +1462
Li7Pb2 (Pbam) -0.334, +1467
LiAl2 (I41/amd) -0.107, +1473
Li3Al7 (R-3m) -0.068, +1474
Sc11Pb10 (I4/mmm) -0.466, +1490
Sc6Pb5 (Ibam) -0.545, +1492
LiScPb (P63/mmc) -0.518, +1499
Li3Al5 (Cmmm) -0.107, +1518
Li10Pb3 (P-43m) -0.256, +1526
Sc5Pb4 (Pnma) -0.546, +1529
Li17Pb4 (F-43m) -0.344, +1530
Li2Al3 (P4/m) -0.111, +1541
ScAl2 (Fd-3m) -0.496, +1556
LiAl (Fd-3m) -0.205, +1559
Li22Pb5 (F-43m) -0.321, +1566
Sc4Pb3 (I-43d) -0.557, +1577
ScAl2 (P6/mmm) -0.473, +1579
ScAl2 (Cmmm) -0.452, +1600
Br2 (Immm) 0.234, +1612
Li5Al4 (P-3m1) -0.205, +1620
LiAl (P63/mmc) -0.120, +1644
Li5Pb (P-3m1) -0.275, +1655
Li3Al2 (R-3m) -0.200, +1673
Sc3Al5 (Pnma) -0.451, +1706
Sc5Pb3 (P63/mcm) -0.584, +1750
Li2Al (Cmcm) -0.177, +1771
Sc2Al3 (Fdd2) -0.442, +1778
Li9Al4 (C2/m) -0.165, +1811
Li5Al2 (R-3m) -0.136, +1864
Li7Al3 (C2/m) -0.113, +1872
Li8Al3 (R-3m) -0.112, +1903
Li8Pb (I4/mmm) -0.154, +1904
Li3Al (Cmcm) -0.126, +1913
LiSc4Al5 (P4/mmm) -0.396, +1935
Li3Al (I4/mmm) -0.087, +1953
Li3Al (Fm-3m) -0.084, +1955
ScAl (Pbam) -0.469, +2004
Li4Al (R-3m) -0.089, +2006
ScAl (Pm-3m) -0.462, +2010
Sc2Pb (Pnma) -0.474, +2015
Li7Al2 (P-31m) -0.054, +2016
ScAl (P4/mmm) -0.456, +2017
Li13Al3 (Fd-3m) -0.090, +2019
ScAl (Cmcm) -0.433, +2039
Li15Pb (P-6m2) -0.081, +2090
Li6Al (R-3m) -0.056, +2102
Li13Al2 (P-1) -0.057, +2111
Br2 (Pm-3m) 0.758, +2135
Li7Al (Fm-3m) -0.040, +2138
LiSc6Al5 (Cmmm) -0.411, +2154
Li8Al (I4/mmm) -0.031, +2162
Sc5Al4 (P63/mcm) -0.395, +2218
Li15Al (P-6m2) -0.020, +2227
LiSc5Al4 (P4/mmm) -0.349, +2234
LiSc4Al3 (R-3m) -0.364, +2246
Li (P63/mmc) 0.000, +2316
Li (R-3m) 0.000, +2316
Li (Fm-3m) 0.001, +2316
Li (Im-3m) 0.002, +2318
Sc3Al2 (P42/mnm) -0.380, +2345
Sc3Al2 (I4/mcm) -0.375, +2350
LiSc5Al3 (P63/mcm) -0.319, +2417
Sc5Al3 (C2/m) -0.355, +2433
Sc5Al3 (P63/mcm) -0.347, +2441
Sc3Pb (P63/mmc) -0.337, +2464
Sc3Pb (I4/mmm) -0.337, +2464
Sc3Pb (Pm-3m) -0.313, +2488
LiSc2Al (Fm-3m) -0.245, +2504
Sc2Al (P63/mmc) -0.368, +2525
Sc2Al (Pnma) -0.368, +2525
Sc7Al3 (Immm) -0.315, +2662
Sc5Al2 (R-3m) -0.265, +2748
Sc3Al (P63/mmc) -0.273, +2830
Sc3Al (Pm-3m) -0.242, +2861
Sc5Pb (Cmmm) -0.220, +2892
Sc5Al (Cmmm) -0.140, +3174
Sc8Pb (I4/mmm) -0.115, +3204
Sc8Al (I4/mmm) -0.056, +3398
Sc (P63/mmc) 0.000, +3734
Sc (Fm-3m) 0.056, +3791
Sc (Im-3m) 0.091, +3825

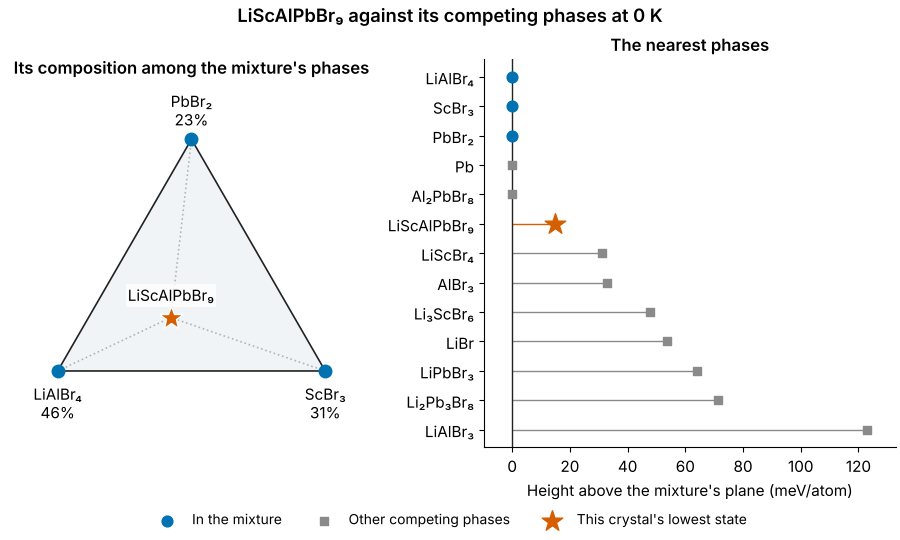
At 0 K the lowest state of LiScAlPbBr9 lies 14.9 meV/atom above the lowest mixture of the competing phases that were tried, which by shares of the atoms is 46% LiAlBr4, 31% ScBr3 and 23% PbBr2. On the right, the lowest form of each nearby phase is set against a plane through the mixture's energies. With fewer phases than elements that plane isn't unique, so the other phases' heights depend on its choice.

## The polymorphs against temperature

A polymorph is one ordered structure, or one framework with all its orderings, and states of nearly the same structure count as one. Its free energy is its static energy, with the free energy of its own orderings if it has any, plus harmonic vibrations, which for a framework are interpolated between those of up to three orderings. The symmetry copies of a framework's lowest ordering don't count as entropy in it, though some may remain where its symmetry wasn't found. Polymorphs don't mix: at each temperature the crystal takes the one of lowest free energy. The harmonic estimate flatters floppy frameworks, above all when hot, and knows nothing of melting. Orderings are worked out for only a few frameworks at most, so any other polymorph has no entropy of mixing, and its free energy is an upper bound.

The polymorphs in order of free energy at 300 K, with the space group (at a tolerance of its own, so it can differ from the other tables') and the volume in Å³/atom of the lowest state, and the energy in meV per atom above the products: static, and then the free energy at 100, 300, 600 and 900 K:
F1, P1, 30.59: +14.9; +14.9, +14.6, +14.3, +34.4 (orderings of one framework)
F2, P1, 30.58: +17.8; +17.8, +17.6, +17.2, +37.3 (orderings of one framework)
F3, P-1, 30.45: +19.2; +18.6, +17.6, +16.1, +35.0 (orderings of one framework)
S10, P1, 30.84: +19.5; +19.1, +17.8, +16.0, +34.7
S15, P-1, 31.33: +20.7; +19.9, +18.2, +15.5, +33.4 (its lowest state is S14)
S12, P1, 30.41: +19.7; +19.8, +19.2, +18.6, +38.4
S19, P-1, 30.99: +21.6; +21.1, +19.9, +18.1, +36.9
S20, P-1, 30.06: +21.6; +21.3, +20.6, +19.5, +38.9
S16, P1, 30.30: +20.9; +20.9, +20.8, +20.6, +40.8
S27, P1, 31.49: +22.6; +22.2, +20.8, +18.9, +37.5
S22, P1, 30.24: +22.3; +22.0, +20.9, +19.5, +38.5
S24, P1, 30.20: +22.4; +22.1, +21.1, +19.8, +39.0
S21, P1, 30.31: +22.1; +21.9, +21.2, +20.3, +39.8
S46, P1, 31.64: +24.8; +24.0, +21.9, +18.9, +36.4
S42, P1, 32.11: +24.6; +23.9, +22.0, +19.4, +37.2
S28, P1, 30.91: +23.0; +22.9, +22.6, +22.1, +42.2
S59, P1, 31.97: +25.8; +25.0, +22.9, +19.8, +37.2
S83, P1, 32.37: +26.8; +25.7, +23.2, +19.5, +36.3
S93, P1, 31.95: +27.0; +25.8, +23.4, +19.8, +36.7
S128, P1, 31.48: +28.5; +27.1, +24.6, +20.5, +36.8 (its lowest state is S121)
S153, P1, 32.69: +29.6; +28.4, +25.2, +20.7, +36.7
S90, P1, 31.71: +26.9; +26.7, +25.5, +23.8, +42.7
S186, P1, 30.80: +30.5; +29.3, +26.4, +22.2, +38.5 (its lowest state is S179)
S234, P1, 30.90: +32.1; +30.6, +27.4, +22.6, +38.3
S156, P-1, 31.35: +29.7; +29.4, +28.1, +26.3, +45.0
S285, P1, 30.85: +33.2; +31.4, +28.2, +22.9, +37.9 (its lowest state is S264; soft modes, so its free energy is rough)
S353, P1, 31.13: +36.2; +34.4, +31.0, +25.7, +40.9
S438, P1, 31.68: +38.5; +37.9, +36.1, +33.6, +51.7 (vibrations borrowed from the most alike state)
S599, P1, 31.25: +42.5; +41.0, +38.1, +33.8, +49.9 (vibrations borrowed from the most alike state)

Would LiScAlPbBr9 split into other compounds? At each temperature in K, its lowest polymorph, that polymorph's free energy in meV per atom above the products', so that it splits where this is positive, and the reaction:
0 (static): S1, +14.9; LiScAlPbBr9 → PbBr2 + ScBr3 + LiAlBr4
100: F1, +14.9; LiScAlPbBr9 → ScBr3 + PbBr2 + LiAlBr4
200: F1, +14.8; LiScAlPbBr9 → ScBr3 + PbBr2 + LiAlBr4
300: F1, +14.6; LiScAlPbBr9 → ScBr3 + PbBr2 + LiAlBr4
450: F1, +14.4; LiScAlPbBr9 → ScBr3 + PbBr2 + LiAlBr4
600: F1, +14.3; LiScAlPbBr9 → ScBr3 + PbBr2 + LiAlBr4
750: F1, +16.5; 2 LiScAlPbBr9 → 2 ScBr3 + 2 PbBr2 + 2 LiBr + Al2Br6 (gas)
900: S15, +33.4; LiScAlPbBr9 → ScBr3 + PbBr2 + LiBr + AlBr3 (gas)

In this potential, at 100, 200, 300, 450 and 600 K LiScAlPbBr9 is unstable, and would split into LiAlBr4, PbBr2 and ScBr3; at 750 K it is unstable, and would split into LiBr, PbBr2, ScBr3 and Al2Br6 gas; at 900 K it is unstable, and would split into LiBr, PbBr2, ScBr3 and AlBr3 gas. The products are the lowest mixture of the competing phases at each temperature, as ordered harmonic solids or ideal gases at 1 bar. There are no liquids, so a temperature at which a gas appears is rough. They form no solid solutions, which flatters a hot crystal. Nothing here says how fast it would split. Among the products at 0 K, ScBr3 and LiAlBr4 came from a known structure with an element swapped. PbBr2 had over 1% of imaginary modes in a small supercell, which were counted as real, so the products' free energy is rough.

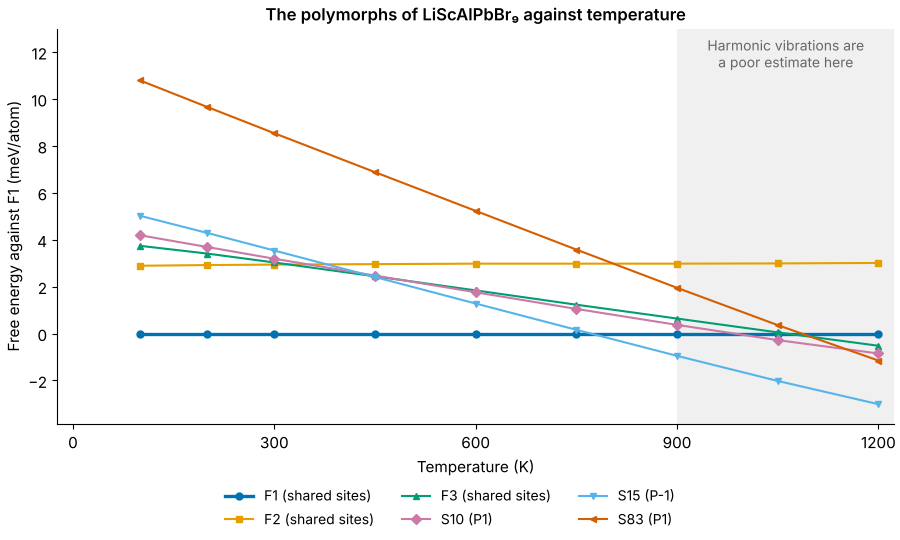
The free energies of the 6 polymorphs that come nearest to the lowest at some temperature up to 900 K, each with harmonic vibrations and any orderings of its own. The lowest is F1 from 100 to 750 K and S15 at 900 K. The next is F2 at 300 K, 2.9 meV/atom higher, and F1 at 900 K, 1.0 meV/atom higher.

